# Powder patterns and thermal motion: Lu9Nb2Tl, polymorph F1

DFT here is VASP in r²SCAN+rVV10.

Lu9Nb2Tl is treated as an alloy, with no charges.

The phonons here are calculated in the learned interatomic potential that was used for the structure search.

A powder pattern is how a laboratory would recognise the phase. The lines' places follow from the cell by Bragg's law, λ = 2d sin θ, and their strengths from the structure factor F = Σ f·exp(−2π² g·U·g)·exp(2πi g·r), summed over the atoms. Here g is the reciprocal vector of length 1/d, r an atom's place, U its tensor of mean square displacements, and f its scattering strength. For X-rays f starts at the atomic number and falls with sin θ/λ, and for neutrons it's a fixed length, which doesn't grow with the atomic number. Both come from standard tables for neutral, natural atoms. The wavelength is set to λ = 1.5406 Å (copper Kα₁) throughout.

Polymorph F1's values are those of ordering F1-1 (P4/nmm, 48 atoms) alone. It stands for 100% of the weight at 300 K, which is its own and that of any other orderings that weren't calculated and are assigned to it. It is periodic, so disorder among the sites isn't included.

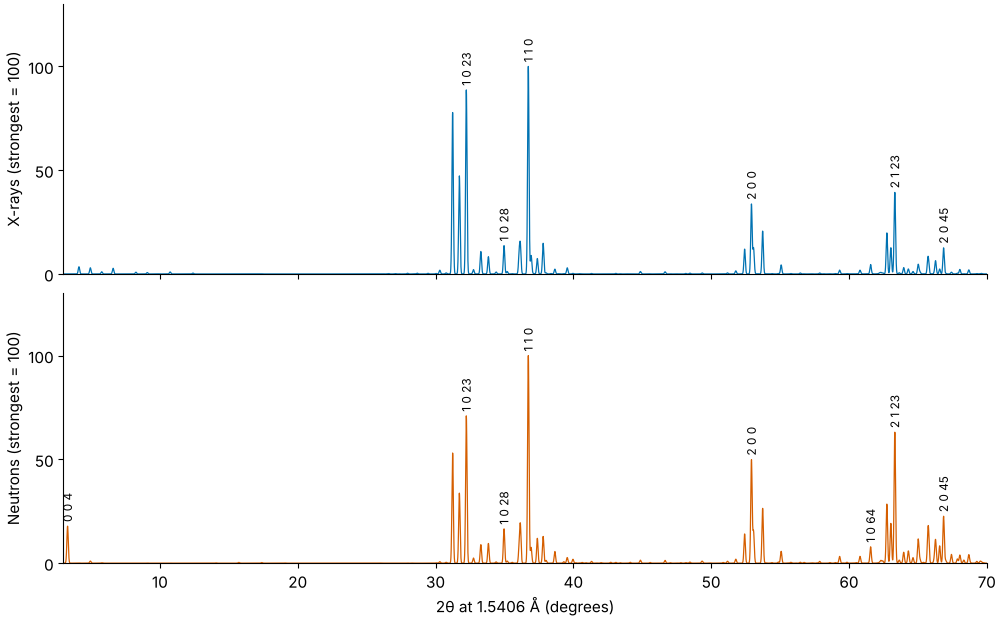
The calculated powder pattern of F1, for X-rays (top) and neutrons (bottom). Lines are given a full width of 0.12°, and some strong peaks are labelled, in the conventional cell of F1, by the reflection that adds the most at their top.

## Polymorph F1

The static cell, unrelaxed in DFT and in P4/nmm, has a = 3.448, b = 3.448 and c = 106.591 Å, with α = 90.0°, β = 90.0° and γ = 90.0°. The thermal strain comes from the learned potential's phonons in twelve strained cells. To first order it is the elastic compliance times Σ E·γ/V, where E is a mode's energy with its zero-point part, γ its Grüneisen tensor and V the volume. At 300 K that gives 0.28%, 0.28% and 0.38% along a, b and c. The cell then has a = 3.457, b = 3.457 and c = 106.992 Å, with α = 90.0°, β = 90.0° and γ = 90.0°, which is 0.9% larger in volume. The fractional coordinates are left as the static cell's.

### Thermal motion

An atom of mass m has U = Σ E·e·e*/(m·ω²), averaged over the mesh's wave vectors and summed over the branches, where E is a mode's energy with its zero-point part and e the atom's part of its eigenvector. These come from the learned potential's harmonic phonons, on a mesh of 22×22×2. A finite mesh misses a little of the longest waves' motion. At 300 K the distinct sites have the following, in Å², with B = 8π²U for the mean.

| Element and Wyckoff letter | x | y | z | Least U | Middle | Greatest | Mean U | B |
| --- | --- | --- | --- | --- | --- | --- | --- | --- |
| Nb c | 0.5000 | 0.0000 | 0.0359 | 0.0078 | 0.0112 | 0.0112 | 0.0101 | 0.79 |
| Nb c | 0.0000 | 0.5000 | 0.0224 | 0.0057 | 0.0057 | 0.0070 | 0.0062 | 0.49 |
| Nb c | 0.0000 | 0.5000 | 0.9925 | 0.0065 | 0.0065 | 0.0066 | 0.0065 | 0.51 |
| Nb c | 0.5000 | 0.0000 | 0.5061 | 0.0057 | 0.0057 | 0.0075 | 0.0063 | 0.50 |
| Lu c | 0.0000 | 0.5000 | 0.0932 | 0.0083 | 0.0083 | 0.0102 | 0.0089 | 0.71 |
| Lu c | 0.5000 | 0.0000 | 0.8151 | 0.0091 | 0.0091 | 0.0091 | 0.0091 | 0.72 |
| Lu c | 0.5000 | 0.0000 | 0.9457 | 0.0073 | 0.0073 | 0.0085 | 0.0077 | 0.61 |
| Lu c | 0.5000 | 0.0000 | 0.1161 | 0.0085 | 0.0085 | 0.0085 | 0.0085 | 0.67 |
| Lu c | 0.0000 | 0.5000 | 0.8380 | 0.0091 | 0.0091 | 0.0091 | 0.0091 | 0.72 |
| Lu c | 0.0000 | 0.5000 | 0.7465 | 0.0091 | 0.0091 | 0.0092 | 0.0091 | 0.72 |
| Lu c | 0.5000 | 0.0000 | 0.6778 | 0.0091 | 0.0091 | 0.0091 | 0.0091 | 0.72 |
| Lu c | 0.0000 | 0.5000 | 0.7922 | 0.0091 | 0.0091 | 0.0092 | 0.0091 | 0.72 |
| Lu c | 0.5000 | 0.0000 | 0.7236 | 0.0091 | 0.0091 | 0.0092 | 0.0091 | 0.72 |
| Lu c | 0.0000 | 0.5000 | 0.6550 | 0.0091 | 0.0091 | 0.0091 | 0.0091 | 0.72 |
| Lu c | 0.5000 | 0.0000 | 0.8609 | 0.0090 | 0.0090 | 0.0092 | 0.0090 | 0.71 |
| Lu c | 0.5000 | 0.0000 | 0.7694 | 0.0091 | 0.0091 | 0.0092 | 0.0091 | 0.72 |
| Lu c | 0.0000 | 0.5000 | 0.7007 | 0.0091 | 0.0091 | 0.0092 | 0.0091 | 0.72 |
| Lu c | 0.0000 | 0.5000 | 0.6091 | 0.0089 | 0.0089 | 0.0091 | 0.0090 | 0.71 |
| Lu c | 0.5000 | 0.0000 | 0.4756 | 0.0069 | 0.0069 | 0.0075 | 0.0071 | 0.56 |
| Lu c | 0.5000 | 0.0000 | 0.5862 | 0.0083 | 0.0084 | 0.0084 | 0.0084 | 0.66 |
| Lu c | 0.0000 | 0.5000 | 0.3679 | 0.0090 | 0.0090 | 0.0091 | 0.0091 | 0.72 |
| Lu c | 0.0000 | 0.5000 | 0.5634 | 0.0081 | 0.0081 | 0.0099 | 0.0087 | 0.69 |
| Tl c | 0.5000 | 0.0000 | 0.0737 | 0.0103 | 0.0104 | 0.0104 | 0.0104 | 0.82 |
| Tl c | 0.5000 | 0.0000 | 0.5439 | 0.0098 | 0.0100 | 0.0100 | 0.0099 | 0.79 |

| T (K) | Mean U of Nb | Mean U of Lu | Mean U of Tl |
| --- | --- | --- | --- |
| 0 | 0.0015 | 0.0013 | 0.0013 |
| 100 | 0.0028 | 0.0031 | 0.0036 |
| 200 | 0.0050 | 0.0059 | 0.0068 |
| 300 | 0.0073 | 0.0088 | 0.0102 |
| 400 | 0.0096 | 0.0117 | 0.0135 |
| 600 | 0.0143 | 0.0175 | 0.0202 |
| 900 | 0.0214 | 0.0262 | 0.0303 |

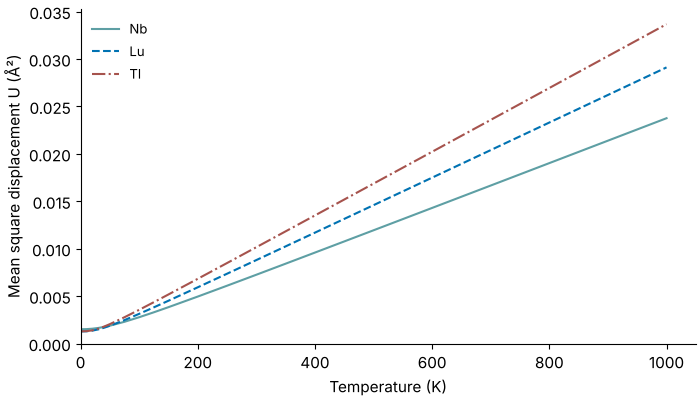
The harmonic mean square displacement along one direction in F1, averaged over directions and over each element's atoms. What remains at 0 K is zero-point motion.

### The strongest X-ray line, worked through

For 1 1 0, d = 2.4448 Å, so 2θ = 36.73° and sin θ/λ = 0.2045 per Å. Each element's sum is over its atoms in the calculated cell of 48, and holds their phases and thermal factors.

| Element | f (electrons) | Sum, real part | Imaginary part |
| --- | --- | --- | --- |
| Nb | 32.06 | −7.810 | 0.000 |
| Lu | 59.78 | −34.982 | 0.000 |
| Tl | 68.41 | −3.867 | 0.000 |

Adding f times each sum gives |F| = 2606.2 electrons. The line's strength is |F|² times the number of equivalent reflections, 4, times the Lorentz and polarisation factor (1 + cos²2θ)/(sin²θ·cos θ) = 17.4. Neutrons have the same form without the factor 1 + cos²2θ.

### Lines

From 2θ = 3.1° to 70°, 63 distinct reflections reach 1% of the strongest for X-rays or for neutrons. Reflections that overlap are listed apart.

| h k l | d (Å) | 2θ (°) | Equivalents | X-ray F (electrons) | X-ray strength (strongest = 100) | Neutron F (fm) | Neutron strength (strongest = 100) |
| --- | --- | --- | --- | --- | --- | --- | --- |
| 0 0 4 | 26.7479 | 3.30 | 2 | 7.2 | 0.1 | 19.3 | 18.3 |
| 0 0 5 | 21.3983 | 4.13 | 2 | 73.2 | 3.5 | 1.6 | 0.1 |
| 0 0 6 | 17.8320 | 4.95 | 2 | 81.3 | 3.0 | 6.9 | 1.0 |
| 0 0 7 | 15.2845 | 5.78 | 2 | 56.5 | 1.1 | 3.4 | 0.2 |
| 0 0 8 | 13.3740 | 6.60 | 2 | 104.2 | 2.8 | 0.2 | 0.0 |
| 1 0 19 | 2.9464 | 30.31 | 8 | 201.4 | 1.8 | 17.1 | 0.7 |
| 1 0 21 | 2.8609 | 31.24 | 8 | 1367.5 | 78.3 | 153.2 | 54.4 |
| 1 0 22 | 2.8179 | 31.73 | 8 | 1082.4 | 47.5 | 123.8 | 34.5 |
| 1 0 23 | 2.7749 | 32.23 | 8 | 1510.7 | 89.3 | 182.5 | 72.8 |
| 1 0 24 | 2.7321 | 32.75 | 8 | 235.4 | 2.1 | 34.4 | 2.5 |
| 1 0 25 | 2.6895 | 33.29 | 8 | 546.5 | 10.9 | 66.7 | 9.2 |
| 1 0 26 | 2.6471 | 33.83 | 8 | 487.2 | 8.4 | 69.8 | 9.7 |
| 1 0 28 | 2.5638 | 34.97 | 8 | 647.8 | 13.8 | 95.0 | 16.9 |
| 0 0 42 | 2.5474 | 35.20 | 2 | 379.8 | 1.2 | 47.1 | 1.0 |
| 0 0 43 | 2.4882 | 36.07 | 2 | 1087.3 | 9.1 | 128.3 | 7.3 |
| 1 0 30 | 2.4824 | 36.15 | 8 | 653.2 | 13.0 | 100.7 | 17.9 |
| 1 1 0 | 2.4448 | 36.73 | 4 | 2606.2 | 100.0 | 341.3 | 100.0 |
| 1 0 31 | 2.4426 | 36.76 | 8 | 161.8 | 0.8 | 30.1 | 1.5 |
| 1 1 2 | 2.4423 | 36.77 | 8 | 43.7 | 0.1 | 30.7 | 1.6 |
| 0 0 44 | 2.4316 | 36.94 | 2 | 1103.5 | 8.9 | 131.3 | 7.3 |
| 1 0 32 | 2.4035 | 37.39 | 8 | 505.8 | 7.2 | 85.9 | 12.3 |
| 0 0 45 | 2.3776 | 37.81 | 2 | 1466.0 | 14.8 | 179.9 | 13.2 |
| 1 0 33 | 2.3650 | 38.02 | 8 | 138.4 | 0.5 | 29.1 | 1.4 |
| 1 0 34 | 2.3272 | 38.66 | 8 | 289.2 | 2.2 | 59.9 | 5.6 |
| 0 0 47 | 2.2764 | 39.56 | 2 | 688.5 | 3.0 | 85.0 | 2.7 |
| 1 0 36 | 2.2538 | 39.97 | 8 | 107.0 | 0.3 | 36.0 | 1.9 |
| 0 0 53 | 2.0187 | 44.86 | 2 | 484.5 | 1.1 | 68.2 | 1.4 |
| 0 0 55 | 1.9453 | 46.65 | 2 | 491.1 | 1.0 | 69.6 | 1.4 |
| 1 1 42 | 1.7639 | 51.79 | 8 | 331.2 | 1.5 | 45.5 | 2.0 |
| 1 1 43 | 1.7439 | 52.43 | 8 | 954.1 | 12.1 | 124.7 | 14.4 |
| 2 0 0 | 1.7287 | 52.92 | 4 | 2283.1 | 33.8 | 331.7 | 50.1 |
| 1 1 44 | 1.7241 | 53.08 | 8 | 970.1 | 12.1 | 127.6 | 14.8 |
| 1 1 45 | 1.7045 | 53.73 | 8 | 1287.9 | 20.8 | 174.6 | 27.1 |
| 1 1 47 | 1.6660 | 55.08 | 8 | 607.2 | 4.4 | 82.5 | 5.8 |
| 1 1 53 | 1.5566 | 59.32 | 8 | 429.2 | 1.8 | 66.2 | 3.3 |
| 1 1 55 | 1.5222 | 60.80 | 8 | 435.9 | 1.8 | 67.5 | 3.3 |
| 1 0 64 | 1.5050 | 61.57 | 8 | 697.5 | 4.5 | 104.7 | 7.9 |
| 1 1 57 | 1.4888 | 62.31 | 8 | 276.8 | 0.7 | 43.2 | 1.3 |
| 2 1 21 | 1.4796 | 62.75 | 16 | 1062.5 | 19.9 | 144.5 | 29.2 |
| 2 1 22 | 1.4735 | 63.03 | 16 | 839.5 | 12.3 | 116.1 | 18.7 |
| 1 1 58 | 1.4725 | 63.08 | 8 | 244.7 | 0.5 | 42.2 | 1.2 |
| 1 0 66 | 1.4678 | 63.31 | 8 | 1391.0 | 16.8 | 191.9 | 25.4 |
| 2 1 23 | 1.4673 | 63.33 | 16 | 1171.6 | 23.8 | 171.9 | 40.8 |
| 2 1 24 | 1.4609 | 63.65 | 16 | 182.1 | 0.6 | 33.0 | 1.5 |
| 2 1 25 | 1.4542 | 63.97 | 16 | 426.5 | 3.1 | 62.9 | 5.4 |
| 2 1 26 | 1.4474 | 64.31 | 16 | 379.1 | 2.4 | 66.6 | 6.0 |
| 1 1 60 | 1.4407 | 64.64 | 8 | 329.1 | 0.9 | 59.1 | 2.3 |
| 2 1 28 | 1.4333 | 65.02 | 16 | 504.8 | 4.2 | 90.4 | 10.8 |
| 1 0 68 | 1.4321 | 65.08 | 8 | 359.4 | 1.1 | 57.6 | 2.2 |
| 2 0 42 | 1.4305 | 65.16 | 8 | 293.9 | 0.7 | 44.0 | 1.3 |
| 2 0 43 | 1.4197 | 65.72 | 8 | 852.2 | 5.8 | 121.1 | 9.6 |
| 2 1 30 | 1.4186 | 65.77 | 16 | 508.7 | 4.1 | 95.7 | 12.0 |
| 2 1 31 | 1.4111 | 66.17 | 16 | 123.6 | 0.2 | 28.4 | 1.0 |
| 1 1 62 | 1.4098 | 66.24 | 8 | 307.6 | 0.7 | 60.3 | 2.4 |
| 2 0 44 | 1.4090 | 66.28 | 8 | 868.2 | 5.9 | 124.0 | 9.9 |
| 2 1 32 | 1.4034 | 66.58 | 16 | 393.2 | 2.4 | 81.6 | 8.6 |
| 2 0 45 | 1.3982 | 66.86 | 8 | 1152.0 | 10.2 | 169.3 | 18.3 |
| 1 0 70 | 1.3979 | 66.87 | 8 | 572.9 | 2.5 | 88.3 | 5.0 |
| 2 1 34 | 1.3877 | 67.43 | 16 | 223.8 | 0.8 | 57.2 | 4.1 |
| 1 1 64 | 1.3800 | 67.86 | 8 | 215.5 | 0.3 | 50.2 | 1.6 |
| 2 0 47 | 1.3767 | 68.04 | 8 | 545.1 | 2.2 | 80.1 | 4.0 |
| 2 1 36 | 1.3717 | 68.33 | 16 | 81.4 | 0.1 | 34.8 | 1.5 |
| 1 0 72 | 1.3652 | 68.70 | 8 | 497.4 | 1.8 | 76.4 | 3.6 |

## Limits

Texture, absorption, anomalous scattering and diffuse scattering are left out. Each ordering is periodic, so lines that come only from its order would be weaker, broader or absent in a disordered sample.


The cell of F1 is still the learned potential's, as DFT didn't relax it, so the peaks' shifts between the two cells are no test of
  either.